# Absorption with the atoms in motion: Rb3Sb5Br28, polymorph S1

The nominal charges in Rb3Sb5Br28 are Rb +1, Sb +5 and Br -1.

## Absorption with the atoms in motion, of Rb3Sb5Br28 in polymorph S1

Structure: S1 (P1), 36 atoms

Displacing a supercell's atoms lets light drive transitions that the static crystal forbids, by momentum or by symmetry, and it shifts and smears the allowed ones. So the independent-particle spectrum of the main supercell of 72 atoms, from the calculation of the gap against temperature, is compared at rest and as displaced for 300 K. Each is VASP's, in r²SCAN+rVV10 at the held density, on a 3×3×2 mesh of 9 distinct wave vectors, with Gaussians of 0.1 eV. It is used up to 4.92 eV, within which the empty bands cover every transition. The density comes from one wave vector and the mesh need not have the crystal's symmetry, so directions that should be alike can differ a little.

### At rest

The least gap on the mesh is 0.9195 eV. VASP printed these diagonal components:

```
  frequency dependent IMAGINARY DIELECTRIC FUNCTION (independent particle, no local field effects) density-density
     E(ev)      X         Y         Z
    0.000000   -0.000000   -0.000000   -0.000000
    0.100000    0.000000    0.000000    0.000000
    0.200000    0.000000    0.000000    0.000000
    0.300000    0.000000    0.000000    0.000000
    0.400000    0.000000    0.000000    0.000000
    0.500000    0.000000    0.000000    0.000000
    0.600000    0.000000    0.000000    0.000000
    0.700000    0.000001    0.000000    0.000006
    0.800000    0.000173    0.000072    0.001336
    0.900000    0.009348    0.004919    0.051197
    1.000000    0.108262    0.076956    0.436916
    1.100000    0.348090    0.303495    1.376916
    1.200000    0.557064    0.504976    2.251112
    1.300000    0.696616    0.674136    2.393716
    1.400000    0.940324    0.923161    2.061785
    1.500000    1.242019    1.105462    1.746091
    1.600000    1.587616    1.228014    2.072018
    1.700000    2.171431    1.556134    2.505228
    1.800000    2.927713    1.933738    2.600381
    1.900000    3.115516    2.034840    2.313920
    2.000000    2.744556    2.375494    2.322585
    2.100000    2.327746    2.419590    2.212989
    2.200000    1.974463    1.989815    1.760671
    2.300000    1.511460    1.528042    1.427564
    2.400000    1.172718    1.159182    1.225311
    2.500000    0.936356    0.882109    1.000449
    2.600000    0.938404    0.662821    0.832118
    2.700000    1.124625    0.589351    0.749184
    2.800000    1.169731    0.525095    0.661683
    2.900000    1.294807    0.484286    0.589850
    3.000000    1.707337    0.513610    0.631177
    3.100000    2.310109    0.660084    0.766072
    3.200000    2.709232    0.771809    0.889211
    3.300000    2.810270    0.617844    0.795533
    3.400000    2.948805    0.501950    0.709118
    3.500000    3.195150    0.539676    0.781913
    3.600000    2.933089    0.661839    0.977424
    3.700000    2.588408    0.774565    1.090738
    3.800000    2.876071    0.989069    1.406765
    3.900000    3.366223    1.438116    1.714314
    4.000000    3.232922    1.768555    1.693139
    4.100000    3.038987    2.101527    1.638462
    4.200000    2.837524    2.421191    1.774390
    4.300000    2.489670    2.265351    2.062932
    4.400000    2.295607    2.517439    2.409954
    4.500000    2.266945    2.722026    2.838637
    4.600000    2.264549    2.156421    2.969053
    4.700000    2.336589    1.881682    2.878171
    4.800000    2.410253    1.897933    2.700451
    4.900000    2.129071    2.003716    2.657435
```

### At 300 K, pattern 1, forward

The least gap on the mesh is 0.6649 eV. VASP printed these diagonal components:

```
  frequency dependent IMAGINARY DIELECTRIC FUNCTION (independent particle, no local field effects) density-density
     E(ev)      X         Y         Z
    0.000000    0.000000    0.000000    0.000000
    0.100000    0.000002    0.000000    0.000001
    0.200000    0.000003    0.000001    0.000003
    0.300000    0.000002    0.000001    0.000001
    0.400000    0.000065    0.000009    0.000052
    0.500000    0.007111    0.001178    0.005403
    0.600000    0.129073    0.028303    0.089188
    0.700000    0.384224    0.108455    0.252276
    0.800000    0.332888    0.125850    0.279141
    0.900000    0.518880    0.188442    0.476147
    1.000000    0.839749    0.288491    0.741701
    1.100000    0.911109    0.398659    0.967894
    1.200000    0.937610    0.713636    1.457537
    1.300000    1.437192    1.163911    2.599742
    1.400000    2.033962    1.593602    3.864666
    1.500000    2.478143    1.977154    4.069435
    1.600000    2.697800    2.093052    3.108797
    1.700000    2.766406    2.273918    2.313996
    1.800000    2.624354    2.261848    2.032729
    1.900000    2.230467    1.966595    2.117303
    2.000000    1.979132    1.760750    2.379333
    2.100000    1.693104    1.683754    2.295103
    2.200000    1.502244    1.586283    1.773659
    2.300000    1.421598    1.319359    1.341997
    2.400000    1.355112    1.149909    1.192560
    2.500000    1.349997    1.092388    1.179853
    2.600000    1.101304    0.928325    1.021490
    2.700000    1.016854    0.675750    0.886892
    2.800000    1.030906    0.535291    0.781314
    2.900000    1.018502    0.533521    0.703574
    3.000000    1.027601    0.557456    0.688033
    3.100000    1.431215    0.600099    0.835446
    3.200000    2.039834    0.652543    1.012432
    3.300000    2.508358    0.791486    1.151876
    3.400000    2.837331    0.907492    1.249594
    3.500000    2.866323    0.910383    1.289767
    3.600000    2.862420    0.969569    1.461358
    3.700000    3.080529    1.189018    1.804925
    3.800000    3.351632    1.375573    2.136482
    3.900000    3.403365    1.439809    2.239621
    4.000000    3.320691    1.661360    2.565405
    4.100000    3.143686    1.823258    2.814351
    4.200000    3.082385    2.101388    2.844847
    4.300000    2.849596    2.315369    2.803181
    4.400000    2.458196    2.212394    2.588767
    4.500000    2.348723    2.158870    2.465023
    4.600000    2.340149    2.143063    2.528874
    4.700000    2.356281    2.090070    2.575854
    4.800000    2.528387    2.292059    2.615714
    4.900000    2.735692    2.623600    2.821567
```

### At 300 K, pattern 1, reversed

The least gap on the mesh is 0.5567 eV. VASP printed these diagonal components:

```
  frequency dependent IMAGINARY DIELECTRIC FUNCTION (independent particle, no local field effects) density-density
     E(ev)      X         Y         Z
    0.000000   -0.000000   -0.000000   -0.000000
    0.100000    0.000066    0.000028    0.000018
    0.200000    0.000169    0.000074    0.000042
    0.300000    0.000185    0.000081    0.000054
    0.400000    0.005067    0.002557    0.002705
    0.500000    0.055385    0.028884    0.035507
    0.600000    0.126424    0.064968    0.101477
    0.700000    0.297866    0.174698    0.340906
    0.800000    0.788968    0.533866    1.064433
    0.900000    1.154002    0.695343    1.591461
    1.000000    1.387043    0.806365    2.536237
    1.100000    1.487665    1.111879    2.971794
    1.200000    1.393552    1.372501    2.239892
    1.300000    1.558425    1.592098    2.025335
    1.400000    1.949280    1.839539    2.452636
    1.500000    2.203090    1.805873    2.555075
    1.600000    2.148237    1.601138    2.344455
    1.700000    2.246950    1.572512    2.394436
    1.800000    2.244411    1.612567    2.235840
    1.900000    2.226947    1.757657    1.968355
    2.000000    2.039371    1.879280    1.934926
    2.100000    1.812643    1.922831    1.896760
    2.200000    1.728859    1.802077    1.719140
    2.300000    1.805561    1.369182    1.398069
    2.400000    1.922663    1.096869    1.184624
    2.500000    1.673482    0.991980    1.037481
    2.600000    1.594914    0.908290    0.998969
    2.700000    1.914996    0.882791    1.008670
    2.800000    2.126716    0.895146    1.019604
    2.900000    2.045953    0.856982    0.969173
    3.000000    2.138957    0.872867    0.936385
    3.100000    2.372651    0.821286    0.847570
    3.200000    2.526984    0.773392    0.786118
    3.300000    2.708867    0.926336    0.966445
    3.400000    2.881849    1.288401    1.193686
    3.500000    3.112104    1.366907    1.175256
    3.600000    3.617258    1.433734    1.268534
    3.700000    4.185906    1.579829    1.343003
    3.800000    4.270365    1.789877    1.455336
    3.900000    3.562027    1.964864    1.435702
    4.000000    3.149530    1.993400    1.558493
    4.100000    2.969815    2.082442    1.800299
    4.200000    2.821573    2.546817    2.160777
    4.300000    2.666982    2.685095    2.374002
    4.400000    2.471341    2.703226    2.418453
    4.500000    2.448750    2.559672    2.515160
    4.600000    2.434963    2.622911    2.604985
    4.700000    2.439923    2.698468    2.644726
    4.800000    2.567318    2.810375    2.696609
    4.900000    3.146392    3.154972    2.994289
```

### At 300 K, pattern 2, forward

The least gap on the mesh is 0.7159 eV. VASP printed these diagonal components:

```
  frequency dependent IMAGINARY DIELECTRIC FUNCTION (independent particle, no local field effects) density-density
     E(ev)      X         Y         Z
    0.000000   -0.000000   -0.000000   -0.000000
    0.100000    0.000001    0.000000    0.000000
    0.200000    0.000000    0.000000    0.000001
    0.300000    0.000000    0.000000    0.000000
    0.400000    0.000001    0.000001    0.000001
    0.500000    0.000205    0.000255    0.000201
    0.600000    0.006792    0.007933    0.008775
    0.700000    0.050344    0.047311    0.084880
    0.800000    0.177915    0.123681    0.331204
    0.900000    0.387498    0.267120    0.870235
    1.000000    0.589063    0.465468    1.688436
    1.100000    0.769405    0.695772    2.327095
    1.200000    1.169575    0.963386    2.607371
    1.300000    1.738754    1.423770    2.546476
    1.400000    2.125176    1.726821    2.158113
    1.500000    2.177495    1.664441    1.779455
    1.600000    2.225227    1.905990    1.798635
    1.700000    2.408115    2.260059    2.106235
    1.800000    2.668843    2.275210    2.313578
    1.900000    2.586740    2.076524    2.315503
    2.000000    2.258287    2.017685    2.282294
    2.100000    1.923753    1.769221    2.198366
    2.200000    1.703180    1.483723    1.813516
    2.300000    1.644002    1.441849    1.430713
    2.400000    1.513252    1.315867    1.183311
    2.500000    1.336416    1.129570    1.022339
    2.600000    1.216503    0.996245    0.859277
    2.700000    1.256345    0.864542    0.761688
    2.800000    1.593059    0.808637    0.729903
    2.900000    1.959519    0.801480    0.838866
    3.000000    2.481353    0.813265    0.899288
    3.100000    2.870960    0.814291    0.870036
    3.200000    2.796293    0.799291    0.845839
    3.300000    3.163784    0.917729    0.968758
    3.400000    3.855103    1.238316    1.190868
    3.500000    3.984764    1.457688    1.355588
    3.600000    3.668695    1.620012    1.424099
    3.700000    3.756382    2.019895    1.593247
    3.800000    3.570973    2.539742    1.708556
    3.900000    3.346713    2.275093    1.725137
    4.000000    3.319907    1.991766    1.786808
    4.100000    3.244620    2.071239    1.896515
    4.200000    3.090728    2.323615    2.173829
    4.300000    2.979965    2.544453    2.543883
    4.400000    2.862736    2.351212    2.634693
    4.500000    2.726742    2.095447    2.766713
    4.600000    2.753386    2.191267    2.985258
    4.700000    2.826677    2.555468    2.931834
    4.800000    2.696980    2.754201    2.873975
    4.900000    2.469176    2.921859    3.201910
```

### At 300 K, pattern 2, reversed

The least gap on the mesh is 0.8550 eV. VASP printed these diagonal components:

```
  frequency dependent IMAGINARY DIELECTRIC FUNCTION (independent particle, no local field effects) density-density
     E(ev)      X         Y         Z
    0.000000    0.000000   -0.000000    0.000000
    0.100000    0.000000    0.000000    0.000000
    0.200000    0.000000    0.000000    0.000000
    0.300000    0.000000    0.000000    0.000000
    0.400000    0.000000    0.000000    0.000000
    0.500000    0.000000    0.000000    0.000000
    0.600000    0.000005    0.000016    0.000058
    0.700000    0.000883    0.001613    0.005082
    0.800000    0.030108    0.035558    0.091010
    0.900000    0.232735    0.249330    0.506743
    1.000000    0.669856    0.682650    1.279119
    1.100000    1.205269    1.060383    2.343584
    1.200000    1.404745    1.378285    3.096698
    1.300000    1.518101    1.416986    3.055490
    1.400000    1.866990    1.435792    3.116468
    1.500000    2.338621    1.721376    3.167058
    1.600000    2.940079    1.991215    2.893203
    1.700000    3.292544    2.111213    2.511474
    1.800000    3.073748    2.164883    2.167959
    1.900000    2.713735    2.135390    1.950673
    2.000000    2.324922    1.996024    1.706912
    2.100000    2.017008    1.768147    1.587415
    2.200000    1.777661    1.451517    1.493802
    2.300000    1.671157    1.263150    1.289621
    2.400000    1.655465    1.035522    1.072916
    2.500000    1.720727    0.945632    1.020619
    2.600000    1.762709    0.842166    0.973613
    2.700000    1.897709    0.717238    0.945984
    2.800000    2.219254    0.737649    1.032658
    2.900000    2.509726    0.802339    1.072532
    3.000000    2.514310    0.810878    0.992374
    3.100000    2.225596    0.688517    0.867849
    3.200000    1.969335    0.603466    0.855810
    3.300000    2.149416    0.602030    0.967571
    3.400000    2.506088    0.678241    1.102635
    3.500000    2.626356    0.730931    1.108571
    3.600000    2.683737    0.748962    1.241176
    3.700000    2.719310    0.808707    1.353411
    3.800000    2.742006    0.895042    1.397614
    3.900000    2.552189    0.985333    1.562834
    4.000000    2.262094    1.328124    1.716671
    4.100000    1.963266    1.690661    1.865506
    4.200000    1.943111    1.690864    2.078538
    4.300000    2.055973    2.049705    2.241063
    4.400000    2.095348    2.534648    2.401655
    4.500000    2.258450    2.572423    2.701384
    4.600000    2.346246    2.499316    2.875247
    4.700000    2.512338    2.421868    2.820315
    4.800000    2.811446    2.556999    2.876910
    4.900000    3.050755    2.952229    3.036717
```

### The onset and the weight

VASP's data file has the same curves more finely. Averaged over the three directions, over steps of 0.02 eV, and over each pair of arrangements, they are:

```
E (eV), at rest, pattern 1, pattern 2
0.30 0.0000 0.0001 0.0000
0.32 0.0000 0.0001 0.0000
0.34 0.0000 0.0002 0.0000
0.36 0.0000 0.0004 0.0000
0.38 0.0000 0.0009 0.0000
0.40 0.0000 0.0018 0.0000
0.42 0.0000 0.0034 0.0000
0.44 0.0000 0.0059 0.0000
0.46 0.0000 0.0098 0.0000
0.48 0.0000 0.0152 0.0001
0.50 0.0000 0.0224 0.0001
0.52 0.0000 0.0313 0.0003
0.54 0.0000 0.0421 0.0006
0.56 0.0000 0.0551 0.0012
0.58 0.0000 0.0709 0.0022
0.60 0.0000 0.0902 0.0040
0.62 0.0000 0.1141 0.0067
0.64 0.0000 0.1431 0.0105
0.66 0.0000 0.1775 0.0158
0.68 0.0000 0.2168 0.0228
0.70 0.0000 0.2599 0.0318
0.72 0.0000 0.3063 0.0434
0.74 0.0000 0.3557 0.0581
0.76 0.0001 0.4081 0.0770
0.78 0.0002 0.4634 0.1012
0.80 0.0006 0.5209 0.1321
0.82 0.0013 0.5782 0.1708
0.84 0.0030 0.6329 0.2185
0.86 0.0062 0.6826 0.2758
0.88 0.0121 0.7277 0.3430
0.90 0.0222 0.7709 0.4195
0.92 0.0385 0.8177 0.5043
0.94 0.0632 0.8733 0.5960
0.96 0.0986 0.9407 0.6928
0.98 0.1465 1.0181 0.7932
1.00 0.2083 1.0996 0.8958
1.02 0.2838 1.1760 0.9993
1.04 0.3717 1.2384 1.1025
1.06 0.4691 1.2809 1.2046
1.08 0.5720 1.3026 1.3042
1.10 0.6760 1.3076 1.3999
1.12 0.7771 1.3034 1.4902
1.14 0.8724 1.2991 1.5733
1.16 0.9596 1.3027 1.6480
1.18 1.0372 1.3200 1.7134
1.20 1.1036 1.3535 1.7695
1.22 1.1573 1.4032 1.8168
1.24 1.1978 1.4676 1.8566
1.26 1.2257 1.5446 1.8907
1.28 1.2434 1.6324 1.9213
1.30 1.2547 1.7300 1.9499
1.32 1.2634 1.8362 1.9777
1.34 1.2726 1.9491 2.0046
1.36 1.2835 2.0657 2.0299
1.38 1.2958 2.1807 2.0524
1.40 1.3083 2.2880 2.0713
1.42 1.3197 2.3805 2.0868
1.44 1.3294 2.4521 2.0999
1.46 1.3384 2.4984 2.1121
1.48 1.3490 2.5182 2.1254
1.50 1.3652 2.5136 2.1417
1.52 1.3910 2.4895 2.1623
1.54 1.4299 2.4528 2.1881
1.56 1.4835 2.4106 2.2191
1.58 1.5510 2.3691 2.2545
1.60 1.6297 2.3327 2.2924
1.62 1.7155 2.3041 2.3307
1.64 1.8048 2.2839 2.3672
1.66 1.8952 2.2717 2.3998
1.68 1.9860 2.2653 2.4270
1.70 2.0777 2.2613 2.4478
1.72 2.1706 2.2557 2.4616
1.74 2.2630 2.2447 2.4680
1.76 2.3507 2.2262 2.4669
1.78 2.4273 2.2000 2.4586
1.80 2.4858 2.1685 2.4437
1.82 2.5215 2.1353 2.4229
1.84 2.5337 2.1042 2.3971
1.86 2.5268 2.0782 2.3669
1.88 2.5086 2.0585 2.3330
1.90 2.4884 2.0448 2.2963
1.92 2.4736 2.0355 2.2575
1.94 2.4678 2.0280 2.2176
1.96 2.4702 2.0200 2.1774
1.98 2.4765 2.0094 2.1374
2.00 2.4804 1.9952 2.0977
2.02 2.4759 1.9774 2.0578
2.04 2.4585 1.9568 2.0168
2.06 2.4263 1.9341 1.9736
2.08 2.3794 1.9100 1.9272
2.10 2.3194 1.8838 1.8771
2.12 2.2490 1.8546 1.8240
2.14 2.1706 1.8208 1.7694
2.16 2.0864 1.7812 1.7158
2.18 1.9984 1.7357 1.6657
2.20 1.9083 1.6852 1.6209
2.22 1.8180 1.6318 1.5819
2.24 1.7293 1.5784 1.5479
2.26 1.6441 1.5278 1.5169
2.28 1.5639 1.4823 1.4871
2.30 1.4894 1.4430 1.4566
2.32 1.4207 1.4100 1.4249
2.34 1.3570 1.3823 1.3918
2.36 1.2973 1.3583 1.3584
2.38 1.2406 1.3369 1.3261
2.40 1.1858 1.3170 1.2963
2.42 1.1326 1.2983 1.2698
2.44 1.0810 1.2803 1.2471
2.46 1.0311 1.2622 1.2279
2.48 0.9838 1.2427 1.2112
2.50 0.9399 1.2207 1.1959
2.52 0.9008 1.1955 1.1806
2.54 0.8675 1.1679 1.1643
2.56 0.8412 1.1398 1.1466
2.58 0.8226 1.1139 1.1276
2.60 0.8115 1.0926 1.1085
2.62 0.8074 1.0773 1.0910
2.64 0.8084 1.0681 1.0772
2.66 0.8127 1.0639 1.0691
2.68 0.8176 1.0631 1.0679
2.70 0.8208 1.0644 1.0744
2.72 0.8206 1.0664 1.0879
2.74 0.8160 1.0682 1.1075
2.76 0.8075 1.0690 1.1315
2.78 0.7966 1.0681 1.1584
2.80 0.7857 1.0647 1.1869
2.82 0.7769 1.0586 1.2161
2.84 0.7723 1.0501 1.2455
2.86 0.7727 1.0401 1.2747
2.88 0.7785 1.0301 1.3033
2.90 0.7900 1.0215 1.3306
2.92 0.8075 1.0157 1.3558
2.94 0.8319 1.0139 1.3778
2.96 0.8637 1.0168 1.3960
2.98 0.9036 1.0245 1.4095
3.00 0.9511 1.0372 1.4183
3.02 1.0049 1.0543 1.4220
3.04 1.0631 1.0751 1.4208
3.06 1.1238 1.0988 1.4147
3.08 1.1851 1.1245 1.4040
3.10 1.2453 1.1514 1.3893
3.12 1.3024 1.1791 1.3717
3.14 1.3544 1.2074 1.3525
3.16 1.3989 1.2366 1.3342
3.18 1.4334 1.2668 1.3197
3.20 1.4559 1.2987 1.3123
3.22 1.4657 1.3330 1.3156
3.24 1.4632 1.3706 1.3319
3.26 1.4504 1.4123 1.3625
3.28 1.4305 1.4587 1.4066
3.30 1.4080 1.5090 1.4620
3.32 1.3876 1.5616 1.5248
3.34 1.3735 1.6133 1.5903
3.36 1.3685 1.6599 1.6540
3.38 1.3734 1.6981 1.7119
3.40 1.3870 1.7258 1.7613
3.42 1.4070 1.7435 1.8010
3.44 1.4309 1.7543 1.8313
3.46 1.4563 1.7625 1.8532
3.48 1.4818 1.7725 1.8680
3.50 1.5053 1.7872 1.8771
3.52 1.5248 1.8076 1.8817
3.54 1.5377 1.8334 1.8837
3.56 1.5418 1.8637 1.8853
3.58 1.5367 1.8978 1.8893
3.60 1.5238 1.9358 1.8982
3.62 1.5069 1.9784 1.9143
3.64 1.4903 2.0263 1.9381
3.66 1.4787 2.0796 1.9688
3.68 1.4761 2.1373 2.0044
3.70 1.4855 2.1971 2.0417
3.72 1.5091 2.2556 2.0772
3.74 1.5484 2.3085 2.1073
3.76 1.6040 2.3514 2.1291
3.78 1.6746 2.3810 2.1407
3.80 1.7578 2.3957 2.1418
3.82 1.8489 2.3962 2.1338
3.84 1.9421 2.3861 2.1197
3.86 2.0308 2.3701 2.1031
3.88 2.1091 2.3537 2.0874
3.90 2.1717 2.3413 2.0748
3.92 2.2155 2.3358 2.0664
3.94 2.2399 2.3378 2.0621
3.96 2.2473 2.3465 2.0611
3.98 2.2424 2.3597 2.0631
4.00 2.2316 2.3748 2.0677
4.02 2.2215 2.3893 2.0749
4.04 2.2172 2.4019 2.0845
4.06 2.2222 2.4130 2.0960
4.08 2.2370 2.4245 2.1087
4.10 2.2599 2.4394 2.1220
4.12 2.2872 2.4601 2.1356
4.14 2.3136 2.4881 2.1504
4.16 2.3341 2.5220 2.1677
4.18 2.3447 2.5584 2.1895
4.20 2.3437 2.5925 2.2172
4.22 2.3325 2.6196 2.2507
4.24 2.3147 2.6360 2.2888
4.26 2.2957 2.6402 2.3289
4.28 2.2805 2.6326 2.3676
4.30 2.2733 2.6153 2.4021
4.32 2.2770 2.5908 2.4302
4.34 2.2929 2.5621 2.4512
4.36 2.3210 2.5319 2.4655
4.38 2.3602 2.5025 2.4744
4.40 2.4080 2.4757 2.4800
4.42 2.4603 2.4527 2.4844
4.44 2.5121 2.4349 2.4895
4.46 2.5576 2.4228 2.4968
4.48 2.5910 2.4167 2.5070
4.50 2.6080 2.4163 2.5203
4.52 2.6062 2.4204 2.5363
4.54 2.5861 2.4271 2.5541
4.56 2.5514 2.4346 2.5726
4.58 2.5082 2.4411 2.5910
4.60 2.4637 2.4457 2.6084
4.62 2.4242 2.4484 2.6242
4.64 2.3943 2.4503 2.6385
4.66 2.3756 2.4531 2.6518
4.68 2.3671 2.4586 2.6647
4.70 2.3657 2.4679 2.6781
4.72 2.3674 2.4817 2.6926
4.74 2.3679 2.5003 2.7082
4.76 2.3638 2.5235 2.7247
4.78 2.3531 2.5517 2.7424
4.80 2.3360 2.5856 2.7620
4.82 2.3147 2.6271 2.7847
4.84 2.2930 2.6786 2.8123
4.86 2.2753 2.7427 2.8465
4.88 2.2650 2.8209 2.8886
```

Each is summed from zero, a row standing for 0.01 eV on either side, and the table gives the photon energy by which the area reaches each value. Areas are used since the mesh leaves spikes in the curve itself.

| Area under ε₂ from zero (eV) | Reached at rest by (eV) | At 300 K, pattern 1 (eV) | At 300 K, pattern 2 (eV) | Shift (meV) |
| --- | --- | --- | --- | --- |
| 0.01 | 1.000 | 0.635 | 0.809 | −278 ± 87 |
| 0.03 | 1.060 | 0.726 | 0.889 | −253 ± 82 |
| 0.1 | 1.158 | 0.864 | 1.001 | −226 ± 68 |
| 0.3 | 1.329 | 1.068 | 1.156 | −217 ± 44 |
| 1 | 1.764 | 1.472 | 1.512 | −272 ± 20 |
| 3 | 3.123 | 2.524 | 2.564 | −579 ± 20 |

The area in each window, in eV, shows how the motion changes the absorption there.

| Window (eV) | At rest | At 300 K |
| --- | --- | --- |
| 0.0 to 0.5 | 0.0000 | 0.0005 ± 0.0005 |
| 0.5 to 1.0 | 0.0099 | 0.1583 ± 0.0589 |
| 1.0 to 1.5 | 0.5150 | 0.8636 ± 0.0108 |
| 1.5 to 2.0 | 1.0610 | 1.1342 ± 0.0281 |
| 2.0 to 2.5 | 0.8631 | 0.7914 ± 0.0026 |
| 2.5 to 3.0 | 0.4116 | 0.5678 ± 0.0321 |
| 3.0 to 3.5 | 0.6736 | 0.7334 ± 0.0238 |
| 3.5 to 4.0 | 0.8822 | 1.0540 ± 0.0411 |
| 4.0 to 4.5 | 1.1696 | 1.2018 ± 0.0506 |

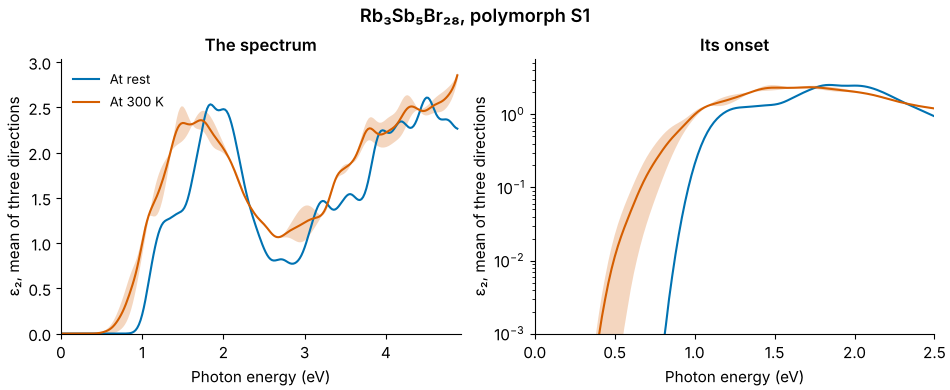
The imaginary part of the permittivity in a supercell of 72 atoms, at rest and displaced as at 300 K, on a linear and a logarithmic scale. The shading spans the two pairs of arrangements. Both curves have the same Gaussian smearing of 0.1 eV.

### Limits

The mesh's least gap at rest is 0.92 eV, against 0.91 eV at the wave vectors where the gap's shift is followed. A mesh this coarse can leave false peaks in either curve, and no finer one was tried.

The smallest areas can follow the smearing's tail and each arrangement's outermost levels, whose least gaps on the mesh are 0.66, 0.56, 0.72 and 0.85 eV. Those depend on the supercell's size, so these shifts aren't the gap's.

Electrons and holes don't interact, the gap is that of r²SCAN+rVV10, and spin–orbit coupling, thermal expansion and polar waves longer than the supercell are left out.

The bars are half the difference between two pairs of arrangements, and at least one in the last digit. They cover sampling alone, and two pairs can agree by chance.

The displacements are those of PET-MAD's harmonic phonons, and DFT's restoring work on them is 1.13 times the harmonic one.

### Wall time and hardware

VASP, r²SCAN+rVV10, self-consistent density and optical spectrum of a supercell of 72 atoms: 88 min of wall time in one run, on 60 virtual x86-64 CPUs of shared hosts, with one rank on each or on every other one
VASP, r²SCAN+rVV10, self-consistent density and optical spectrum of a supercell of 72 atoms: a median of 123 min of wall time each (83 to 271 over 4 runs, to the nearest minute), on 16 virtual x86-64 CPUs of shared hosts
